# Phonon polaritons: NaB4SbF16, polymorph S81

The nominal charges in NaB4SbF16 are Na +1, B +3, Sb +3 and F -1.

The modes are from r²SCAN+rVV10, and the response to a field from r²SCAN, in our DFT code.

Light and a polar vibration of the same frequency mix into a phonon polariton. Its wave vector is k = 2πν√ε(ν), where ε(ν) is ε∞ plus each mode's S/(ν₀² − ν²). The strengths S follow from the Born charges and the modes, and are printed in the log of the infrared spectrum.

With ε∞ of 2.010, 1.927 and 2.042 along x, y and z, and without damping, these give the following. A dash marks a negative permittivity, at which no wave travels. Only the diagonal is used, which is approximate in a crystal of this low symmetry.

| cm⁻¹ | ε xx | ε yy | ε zz | k/2π along x, y, z's fields (cm⁻¹) |
| --- | --- | --- | --- | --- |
| 20.4 | 8.77 | 4.60 | 15.21 | 60 44 80 |
| 40.4 | 9.38 | 4.96 | 19.15 | 124 90 177 |
| 60.4 | 11.04 | 5.19 | 26.70 | 201 138 312 |
| 80.4 | 13.14 | 2.26 | 6.31 | 291 121 202 |
| 100.4 | 29.02 | 9.51 | -17.22 | 541 310 – |
| 120.4 | 11.56 | 3.93 | -0.09 | 409 239 – |
| 140.4 | 27.12 | 15.67 | 7.33 | 731 556 380 |
| 160.4 | 4.48 | 1.61 | 1.19 | 340 204 175 |
| 180.4 | -5.19 | -4.27 | -11.94 | – – – |
| 200.4 | 4.33 | 7.20 | 12.97 | 417 538 722 |
| 220.4 | 56.87 | 1.78 | 28.78 | 1662 294 1182 |
| 240.4 | -10.55 | -18.47 | -3.36 | – – – |
| 260.4 | 0.56 | 1.25 | 0.35 | 195 291 155 |
| 280.4 | 30.86 | 2.59 | 1.18 | 1558 451 304 |
| 300.4 | 1.89 | 1.88 | 1.70 | 413 412 391 |
| 320.4 | 2.49 | 2.05 | 2.19 | 505 459 474 |
| 340.4 | 2.98 | 2.43 | 3.11 | 588 530 601 |
| 360.4 | 3.39 | 1.95 | 2.75 | 663 504 598 |
| 380.4 | 4.57 | 2.54 | 3.92 | 814 606 753 |
| 400.4 | 1.08 | 2.09 | -1.89 | 417 579 – |
| 420.4 | 4.82 | 2.28 | 2.89 | 923 635 715 |
| 440.4 | 9.41 | 2.42 | 5.72 | 1351 685 1053 |
| 460.4 | 11.99 | 2.66 | 5.79 | 1594 751 1108 |
| 480.4 | -2.81 | 2.50 | 2.60 | – 759 775 |
| 500.4 | -2.54 | 3.18 | -2.73 | – 892 – |
| 520.4 | -2.07 | 1.50 | -1.25 | – 637 – |
| 540.4 | -8.90 | 1.65 | 0.32 | – 694 304 |
| 560.4 | 2.48 | 2.32 | 3.03 | 882 854 976 |
| 580.4 | 0.56 | 2.50 | 1.58 | 434 918 730 |
| 600.4 | 1.92 | 2.70 | 2.24 | 831 987 899 |
| 620.4 | 5.30 | 3.32 | 3.61 | 1428 1131 1179 |
| 640.4 | -0.73 | 2.58 | 1.42 | – 1029 763 |
| 660.4 | 2.47 | 5.18 | 2.54 | 1037 1503 1053 |
| 680.4 | 1.04 | 1.87 | 2.54 | 695 931 1083 |
| 700.4 | 2.05 | 2.66 | 3.27 | 1002 1143 1267 |
| 720.4 | 5.83 | 5.35 | 7.43 | 1740 1666 1964 |
| 740.4 | 6.14 | 1.08 | 7.64 | 1835 769 2047 |
| 760.4 | 0.93 | 1.84 | 1.74 | 732 1031 1003 |
| 780.4 | 1.47 | 2.10 | 2.41 | 946 1130 1212 |
| 800.4 | 1.87 | 2.26 | 3.10 | 1095 1204 1409 |
| 820.4 | 2.54 | 2.44 | 5.58 | 1307 1282 1938 |
| 840.4 | 2.46 | 2.55 | 2.62 | 1319 1343 1361 |
| 860.4 | 40.51 | 54.15 | 437.09 | 5476 6331 17988 |
| 880.4 | 8.24 | 2.66 | 4.61 | 2527 1437 1890 |
| 900.4 | -3.16 | 2.41 | -1.57 | – 1398 – |
| 920.4 | -0.09 | 2.70 | 0.64 | – 1512 736 |
| 940.4 | 0.68 | 2.97 | 1.42 | 777 1621 1119 |
| 960.4 | 1.09 | 3.71 | 2.43 | 1001 1849 1496 |
| 980.4 | 1.30 | 1.48 | 0.01 | 1116 1191 118 |
| 1000.4 | 1.55 | 2.71 | 1.37 | 1246 1646 1169 |
| 1020.4 | 1.82 | 3.19 | 1.80 | 1378 1823 1368 |
| 1040.4 | 2.36 | 3.85 | 2.33 | 1598 2042 1588 |
| 1060.4 | -2.47 | 4.03 | -1.59 | – 2128 – |
| 1080.4 | 5.97 | 49.82 | 3.35 | 2640 7626 1977 |
| 1100.4 | 1.28 | 0.28 | 1.87 | 1246 580 1504 |
| 1120.4 | 1.64 | 2.05 | 2.20 | 1434 1604 1661 |
| 1140.4 | 1.89 | 3.19 | 2.54 | 1568 2037 1819 |
| 1160.4 | 2.18 | 5.47 | 3.13 | 1713 2713 2053 |
| 1180.4 | 2.60 | -16.59 | 5.46 | 1904 – 2757 |
| 1200.4 | 3.69 | 0.39 | 1.61 | 2305 746 1524 |
| 1220.4 | 54.12 | 3.95 | 5.90 | 8978 2425 2965 |
| 1240.4 | -1.19 | -42.36 | -24.93 | – – – |
| 1260.4 | 1.38 | -1.66 | 2.43 | 1480 – 1965 |
| 1280.4 | -0.66 | -0.56 | -3.10 | – – – |
| 1300.4 | 0.60 | 0.36 | 0.33 | 1011 780 745 |
| 1320.4 | 1.11 | 6.34 | 14.10 | 1390 3324 4957 |
| 1340.4 | 1.07 | 0.42 | 0.07 | 1384 867 357 |
| 1360.4 | 1.18 | 0.73 | 0.61 | 1480 1159 1060 |
| 1380.4 | 1.27 | 0.90 | 0.86 | 1554 1306 1277 |
| 1400.4 | 1.33 | 1.01 | 1.01 | 1616 1411 1409 |
| 1420.4 | 1.38 | 1.11 | 1.13 | 1671 1494 1507 |
| 1440.4 | 1.43 | 1.18 | 1.21 | 1721 1565 1587 |
| 1460.4 | 1.46 | 1.24 | 1.28 | 1767 1627 1654 |
| 1480.4 | 1.50 | 1.29 | 1.34 | 1811 1684 1714 |
| 1500.4 | 1.52 | 1.34 | 1.39 | 1852 1736 1769 |
| 1520.4 | 1.55 | 1.38 | 1.43 | 1892 1784 1819 |
| 1540.4 | 1.57 | 1.41 | 1.47 | 1931 1830 1867 |
| 1560.4 | 1.59 | 1.44 | 1.50 | 1969 1873 1912 |
| 1580.4 | 1.61 | 1.47 | 1.53 | 2005 1915 1954 |
| 1600.4 | 1.63 | 1.49 | 1.56 | 2041 1955 1996 |
| 1620.4 | 1.64 | 1.51 | 1.58 | 2077 1994 2036 |
| 1640.4 | 1.66 | 1.53 | 1.60 | 2112 2032 2075 |
| 1660.4 | 1.67 | 1.55 | 1.62 | 2146 2069 2113 |

Where some of the whole tensor's principal values are negative and others positive the crystal is hyperbolic, and guides light on cones. These are the ranges over which the number of negative values stays the same, leaving out those narrower than 3 cm⁻¹:

| From (cm⁻¹) | To (cm⁻¹) | Signs |
| --- | --- | --- |
| 70 | 73 | one principal value negative |
| 86 | 96 | one principal value negative |
| 98 | 104 | one principal value negative |
| 104 | 111 | two negative |
| 113 | 117 | two negative |
| 117 | 121 | one principal value negative |
| 123 | 132 | one principal value negative |
| 134 | 138 | one principal value negative |
| 139 | 155 | one principal value negative |
| 156 | 163 | one principal value negative |
| 164 | 175 | one principal value negative |
| 175 | 179 | two negative |
| 182 | 192 | one principal value negative |
| 204 | 210 | one principal value negative |
| 212 | 221 | one principal value negative |
| 222 | 238 | two negative |
| 240 | 251 | two negative |
| 251 | 264 | one principal value negative |
| 397 | 403 | one principal value negative |
| 448 | 453 | one principal value negative |
| 465 | 473 | one principal value negative |
| 478 | 482 | one principal value negative |
| 494 | 497 | one principal value negative |
| 498 | 502 | one principal value negative |
| 503 | 510 | one principal value negative |
| 514 | 517 | one principal value negative |
| 518 | 536 | one principal value negative |
| 543 | 553 | one principal value negative |
| 565 | 585 | one principal value negative |
| 628 | 661 | one principal value negative |
| 665 | 683 | one principal value negative |
| 726 | 741 | one principal value negative |
| 741 | 746 | two negative |
| 746 | 749 | one principal value negative |
| 827 | 835 | one principal value negative |
| 861 | 882 | one principal value negative |
| 889 | 931 | one principal value negative |
| 972 | 983 | one principal value negative |
| 1058 | 1070 | one principal value negative |
| 1082 | 1102 | one principal value negative |
| 1178 | 1187 | one principal value negative |
| 1190 | 1209 | one principal value negative |
| 1221 | 1239 | one principal value negative |
| 1239 | 1247 | two negative |
| 1248 | 1272 | one principal value negative |
| 1272 | 1294 | two negative |
| 1294 | 1314 | one principal value negative |
| 1321 | 1342 | one principal value negative |

A flat face binds a surface polariton near where ε rises through −1, and a small sphere resonates where it rises through −2. Taking each axis as if it were isotropic, and leaving out crossings that lie within 1 cm⁻¹ of a mode with strength along that axis:

| Axis | ε = −1 (cm⁻¹) | ε = −2 (cm⁻¹) |
| --- | --- | --- |
| x | 107, 117, 127, 152, 157, 167, 184, 194, 204, 213, 237, 247, 282, 399, 451, 471, 481, 501, 508, 511, 515, 522, 541, 549, 571, 639, 668, 734, 744, 910, 1062, 1084, 1235, 1241, 1279 | 107, 117, 127, 151, 157, 167, 182, 194, 213, 235, 243, 399, 451, 470, 481, 501, 507, 514, 520, 541, 547, 569, 636, 667, 732, 742, 904, 1061, 1083, 1232, 1277 |
| y | 108, 151, 156, 165, 176, 181, 207, 215, 243, 629, 668, 731, 975, 1095, 1194, 1265, 1276, 1325 | 108, 149, 181, 207, 214, 242, 629, 667, 730, 975, 1092, 1191, 1258, 1274, 1323 |
| z | 73, 80, 119, 126, 145, 159, 167, 179, 185, 210, 214, 238, 244, 401, 451, 469, 504, 521, 568, 632, 733, 743, 831, 867, 903, 977, 1061, 1192, 1249, 1288, 1329 | 73, 80, 95, 118, 125, 144, 159, 166, 178, 184, 209, 214, 235, 400, 450, 468, 501, 520, 567, 631, 731, 742, 830, 866, 899, 976, 1060, 1191, 1247, 1283, 1326 |

With a break of under 0.5 cm⁻¹ taken as none, the widest band in which ε is under −1 is 888.6–909.9 cm⁻¹ along x, 1239.0–1264.9 cm⁻¹ along y and 221.3–238.3 cm⁻¹ along z. Such a band can end within 1 cm⁻¹ of a mode, and so at a crossing that the table leaves out.

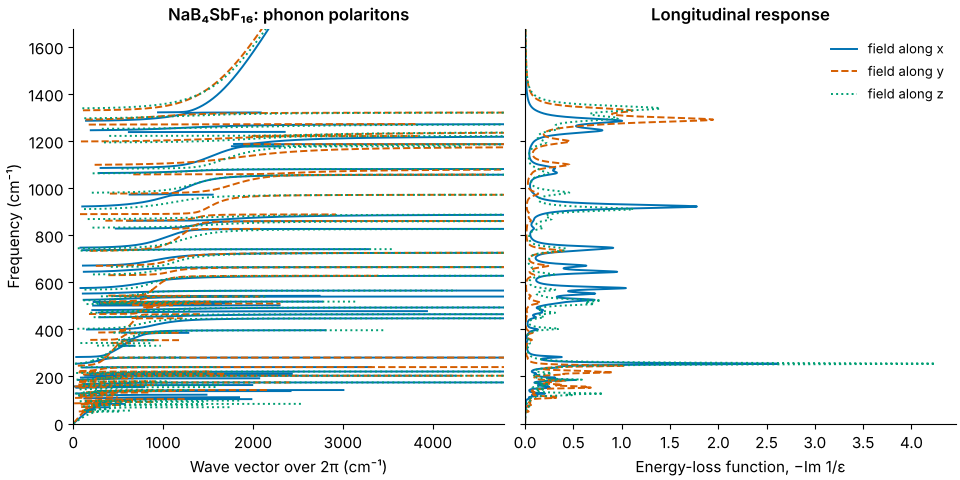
Left: the dispersion of light in polymorph S81 of NaB4SbF16, without damping, for a field along each Cartesian axis. No wave travels where a curve is missing. Right: the energy-loss function with the assumed widths, which peaks at the longitudinal frequencies.

The widest ranges over which it is hyperbolic without a break, on a grid with steps of 0.28 cm⁻¹, are 1221–1314, 212–264 and 889–931 cm⁻¹.
